# The melt: density, structure, diffusion, conductivity and viscosity: LiGaPdI4, polymorph S1

The nominal charges in LiGaPdI4 are Li +1, Ga +1, Pd +2 and I -1.

Classical molecular dynamics of the melt in a learned interatomic potential, with diffusion from mean squared displacements and viscosity from the Green–Kubo relation. A melt has no memory of a polymorph, so this holds for the composition. The box holds 224 atoms for 82 ps, so the melt cannot part into two liquids or lose a gas as a real one might, and diffusion in so small a box is somewhat too slow. The nuclei are classical, and the potential has no explicit electrons.

A box of 224 atoms was melted at 1360 K and drawn out into a cube. Copies were run at 1.05, 1.2 and 1.35 times 810 K, a working value that was set from the runs on polymorph S1 and is not a melting point. Each settled for 12 ps and was measured for 20 ps at zero pressure, and then ran for 50 ps at its mean volume with a weak thermostat. The time step was 2 fs.

A run is left out if it swelled to over 2.5 times the volume of the crystal at rest, as when something boils off, or if its volume drifted steadily by over 6% from the first three tenths of the measured stretch to the last three. So is any run hotter than one that swelled.

| T (K) | Volume over the crystal's | Drift (%) | Kept |
| --- | --- | --- | --- |
| 850 | 1.43 ± 0.01 | -1.3 | yes |
| 970 | 1.50 ± 0.04 | 5.5 | yes |
| 1090 | 1.58 ± 0.05 | 6.7 | no |

At 970 K the volume still changed by over 3%, so the values there are rough.

## Density and heat capacity

The enthalpy is measured from the crystal at rest, whose volume is 29.63 Å³ per atom. Errors are from five blocks, and are doubled, since a melt's blocks are correlated. The density is 1.66054 × 98.672/V, where 98.672 is the mean atomic mass.

| T set (K) | T found (K) | Enthalpy (meV/atom) | V (Å³/atom) | Density (g/cm³) |
| --- | --- | --- | --- | --- |
| 850 | 859 | 319.0 ± 5.8 | 42.37 ± 0.37 | 3.867 ± 0.034 |
| 970 | 976 | 357.4 ± 4.9 | 44.36 ± 1.04 | 3.694 ± 0.087 |

A melt that is still settling, or boiling, shows a drift. These are successive tenths of each measured stretch, as the enthalpy and V.

| Tenth | 850 K | 970 K |
| --- | --- | --- |
| 1 | 325.8, 42.47 | 362.2, 44.40 |
| 2 | 308.6, 43.08 | 363.5, 43.30 |
| 3 | 321.1, 42.39 | 350.6, 42.81 |
| 4 | 324.9, 41.82 | 347.3, 43.40 |
| 5 | 326.4, 42.94 | 360.2, 42.41 |
| 6 | 325.4, 42.62 | 361.3, 45.55 |
| 7 | 314.6, 42.14 | 356.9, 44.02 |
| 8 | 325.1, 42.55 | 353.7, 45.37 |
| 9 | 316.7, 41.98 | 362.8, 46.68 |
| 10 | 301.5, 41.73 | 355.5, 45.68 |

A straight line's slope is Σ (T − T̄) y / Σ (T − T̄)², with the temperatures found, and its error is from the points' errors or their scatter, whichever is larger. With y = ln V the expansion is 2.68/6844 = 392 ± 214 × 10⁻⁶/K, and with y the enthalpy the heat capacity is 2246/6844 = 0.3281 meV/K per atom, or 3.81 ± 0.75 k.

## Structure

g(r) is the density of one element's atoms at a distance r from another's, over their mean density. It was gathered in steps of 0.05 Å, and is printed in steps of 0.1 Å from the first that isn't empty.

At 850 K:

| r (Å) | Li–Li | Li–Ga | Li–Pd | Li–I | Ga–Ga | Ga–Pd | Ga–I | Pd–Pd | Pd–I | I–I |
| --- | --- | --- | --- | --- | --- | --- | --- | --- | --- | --- |
| 2.05 | 0 | 0 | 0 | 0 | 0 | 0.01 | 0 | 0 | 0 | 0 |
| 2.15 | 0 | 0 | 0 | 0 | 0 | 0.23 | 0 | 0 | 0 | 0 |
| 2.25 | 0 | 0 | 0.01 | 0.03 | 0 | 3.85 | 0.03 | 0 | 0 | 0 |
| 2.35 | 0 | 0 | 0.04 | 0.32 | 0 | 12.27 | 1.04 | 0.08 | 0.08 | 0 |
| 2.45 | 0.02 | 0 | 0.11 | 1.32 | 0 | 16.80 | 4.99 | 0.37 | 0.95 | 0 |
| 2.55 | 0.07 | 0.01 | 0.20 | 2.66 | 0.04 | 13.68 | 7.90 | 3.50 | 3.30 | 0 |
| 2.65 | 0.02 | 0.03 | 0.24 | 3.90 | 0.10 | 9.21 | 5.59 | 6.74 | 4.94 | 0 |
| 2.75 | 0.06 | 0.02 | 0.33 | 4.00 | 0.23 | 5.04 | 2.80 | 12.06 | 4.13 | 0 |
| 2.85 | 0.22 | 0.10 | 0.39 | 3.60 | 0.35 | 3.23 | 1.40 | 11.85 | 2.87 | 0 |
| 2.95 | 0.37 | 0.22 | 0.46 | 2.85 | 0.42 | 2.13 | 0.78 | 11.43 | 1.82 | 0 |
| 3.05 | 0.38 | 0.38 | 0.59 | 2.21 | 0.65 | 1.30 | 0.54 | 8.39 | 1.23 | 0 |
| 3.15 | 0.72 | 0.52 | 0.65 | 1.63 | 0.93 | 1.06 | 0.46 | 6.24 | 0.87 | 0.01 |
| 3.25 | 0.89 | 0.71 | 0.69 | 1.31 | 1.17 | 0.90 | 0.51 | 5.05 | 0.60 | 0.03 |
| 3.35 | 0.99 | 0.96 | 0.77 | 1.02 | 1.35 | 0.76 | 0.60 | 4.08 | 0.57 | 0.09 |
| 3.45 | 1.32 | 1.11 | 0.67 | 0.86 | 1.33 | 0.68 | 0.52 | 2.75 | 0.52 | 0.23 |
| 3.55 | 1.28 | 1.17 | 0.72 | 0.79 | 1.39 | 0.74 | 0.56 | 2.44 | 0.49 | 0.46 |
| 3.65 | 1.39 | 1.16 | 0.69 | 0.68 | 1.54 | 0.74 | 0.61 | 2.03 | 0.47 | 0.76 |
| 3.75 | 1.32 | 1.41 | 0.61 | 0.64 | 1.33 | 0.66 | 0.59 | 2.00 | 0.54 | 1.18 |
| 3.85 | 1.46 | 1.31 | 0.69 | 0.63 | 1.39 | 0.74 | 0.59 | 1.98 | 0.53 | 1.64 |
| 3.95 | 1.54 | 1.38 | 0.61 | 0.56 | 1.18 | 0.75 | 0.61 | 1.94 | 0.59 | 2.01 |
| 4.05 | 1.58 | 1.31 | 0.76 | 0.57 | 0.96 | 0.71 | 0.59 | 1.99 | 0.71 | 2.30 |
| 4.15 | 1.54 | 1.28 | 0.68 | 0.59 | 0.88 | 0.84 | 0.60 | 1.88 | 0.75 | 2.44 |
| 4.25 | 1.66 | 1.21 | 0.69 | 0.61 | 0.77 | 0.77 | 0.61 | 2.25 | 0.86 | 2.34 |
| 4.35 | 1.56 | 1.15 | 0.70 | 0.66 | 0.67 | 0.96 | 0.62 | 2.59 | 0.96 | 2.22 |
| 4.45 | 1.56 | 1.19 | 0.72 | 0.65 | 0.52 | 1.00 | 0.62 | 2.58 | 0.98 | 1.92 |
| 4.55 | 1.56 | 1.11 | 0.68 | 0.63 | 0.54 | 1.16 | 0.61 | 2.55 | 1.00 | 1.66 |
| 4.65 | 1.49 | 1.06 | 0.74 | 0.69 | 0.47 | 1.28 | 0.72 | 2.99 | 1.08 | 1.44 |
| 4.75 | 1.64 | 0.98 | 0.78 | 0.74 | 0.48 | 1.37 | 0.71 | 2.74 | 1.03 | 1.25 |
| 4.85 | 1.62 | 0.92 | 0.78 | 0.77 | 0.44 | 1.38 | 0.77 | 2.84 | 1.09 | 1.18 |
| 4.95 | 1.66 | 0.87 | 0.73 | 0.80 | 0.49 | 1.37 | 0.89 | 2.25 | 1.03 | 1.07 |
| 5.05 | 1.53 | 0.90 | 0.70 | 0.82 | 0.53 | 1.39 | 0.95 | 1.91 | 1.14 | 1.05 |
| 5.15 | 1.45 | 0.82 | 0.71 | 0.89 | 0.49 | 1.29 | 1.06 | 1.55 | 1.18 | 0.95 |
| 5.25 | 1.34 | 0.81 | 0.74 | 0.93 | 0.42 | 1.22 | 1.03 | 1.42 | 1.15 | 0.91 |
| 5.35 | 1.22 | 0.73 | 0.74 | 0.87 | 0.38 | 1.12 | 1.06 | 1.24 | 1.17 | 0.83 |
| 5.45 | 1.19 | 0.78 | 0.71 | 0.98 | 0.52 | 0.93 | 1.10 | 1.29 | 1.15 | 0.78 |
| 5.55 | 1.07 | 0.76 | 0.79 | 0.98 | 0.43 | 0.94 | 1.02 | 1.08 | 1.10 | 0.73 |
| 5.65 | 1.10 | 0.79 | 0.77 | 1.05 | 0.56 | 0.83 | 1.08 | 1.14 | 1.05 | 0.69 |
| 5.75 | 1.05 | 0.71 | 0.76 | 1.10 | 0.60 | 0.78 | 1.09 | 1.00 | 1.04 | 0.67 |
| 5.85 | 0.92 | 0.72 | 0.84 | 1.12 | 0.60 | 0.69 | 1.11 | 0.97 | 0.97 | 0.68 |
| 5.95 | 0.88 | 0.78 | 0.77 | 1.14 | 0.64 | 0.64 | 1.19 | 0.86 | 0.99 | 0.68 |

At 970 K:

| r (Å) | Li–Li | Li–Ga | Li–Pd | Li–I | Ga–Ga | Ga–Pd | Ga–I | Pd–Pd | Pd–I | I–I |
| --- | --- | --- | --- | --- | --- | --- | --- | --- | --- | --- |
| 2.15 | 0 | 0 | 0 | 0 | 0.05 | 0.57 | 0 | 0 | 0 | 0 |
| 2.25 | 0 | 0 | 0.02 | 0.07 | 0.07 | 4.59 | 0.06 | 0 | 0 | 0 |
| 2.35 | 0.02 | 0 | 0.09 | 0.45 | 0.64 | 12.62 | 1.31 | 0.07 | 0.16 | 0 |
| 2.45 | 0 | 0 | 0.19 | 1.50 | 0.70 | 16.02 | 5.06 | 0.84 | 1.19 | 0 |
| 2.55 | 0.02 | 0 | 0.18 | 2.80 | 0.76 | 12.67 | 7.75 | 3.94 | 3.73 | 0 |
| 2.65 | 0 | 0.02 | 0.38 | 3.86 | 0.37 | 8.13 | 5.81 | 8.13 | 4.78 | 0 |
| 2.75 | 0.18 | 0.07 | 0.55 | 3.68 | 0.33 | 4.96 | 2.98 | 12.10 | 4.08 | 0 |
| 2.85 | 0.18 | 0.12 | 0.52 | 3.43 | 0.54 | 3.04 | 1.54 | 12.02 | 2.82 | 0 |
| 2.95 | 0.21 | 0.27 | 0.49 | 2.84 | 0.74 | 1.87 | 0.74 | 10.89 | 1.81 | 0 |
| 3.05 | 0.44 | 0.36 | 0.56 | 2.22 | 0.78 | 1.34 | 0.60 | 8.12 | 1.12 | 0 |
| 3.15 | 0.62 | 0.46 | 0.59 | 1.70 | 0.85 | 1.19 | 0.53 | 6.05 | 0.90 | 0.01 |
| 3.25 | 0.57 | 0.66 | 0.67 | 1.40 | 1.33 | 0.90 | 0.50 | 5.15 | 0.70 | 0.05 |
| 3.35 | 0.68 | 0.99 | 0.69 | 1.14 | 1.17 | 0.85 | 0.54 | 3.55 | 0.55 | 0.12 |
| 3.45 | 0.88 | 1.08 | 0.72 | 0.95 | 1.08 | 0.66 | 0.48 | 3.25 | 0.53 | 0.28 |
| 3.55 | 0.99 | 1.30 | 0.87 | 0.84 | 1.10 | 0.77 | 0.56 | 2.63 | 0.49 | 0.53 |
| 3.65 | 1.04 | 1.50 | 0.76 | 0.78 | 1.25 | 0.81 | 0.53 | 2.41 | 0.51 | 0.86 |
| 3.75 | 1.17 | 1.35 | 0.74 | 0.67 | 1.22 | 0.73 | 0.57 | 2.29 | 0.56 | 1.24 |
| 3.85 | 1.15 | 1.42 | 0.85 | 0.67 | 1.09 | 0.79 | 0.56 | 2.38 | 0.50 | 1.63 |
| 3.95 | 1.19 | 1.31 | 0.90 | 0.64 | 1.14 | 0.85 | 0.59 | 2.44 | 0.65 | 1.97 |
| 4.05 | 1.37 | 1.31 | 0.79 | 0.65 | 1.01 | 0.95 | 0.61 | 2.28 | 0.70 | 2.24 |
| 4.15 | 1.36 | 1.48 | 0.87 | 0.66 | 0.86 | 1.07 | 0.66 | 2.43 | 0.77 | 2.29 |
| 4.25 | 1.16 | 1.29 | 0.85 | 0.65 | 0.72 | 1.04 | 0.63 | 2.48 | 0.86 | 2.30 |
| 4.35 | 1.36 | 1.38 | 0.86 | 0.62 | 0.75 | 1.15 | 0.63 | 2.82 | 0.88 | 2.10 |
| 4.45 | 1.52 | 1.22 | 0.75 | 0.71 | 0.67 | 1.18 | 0.68 | 3.09 | 0.91 | 1.89 |
| 4.55 | 1.54 | 1.25 | 0.84 | 0.71 | 0.54 | 1.36 | 0.72 | 3.46 | 0.95 | 1.66 |
| 4.65 | 1.42 | 1.14 | 0.76 | 0.70 | 0.51 | 1.37 | 0.71 | 3.65 | 0.97 | 1.44 |
| 4.75 | 1.35 | 1.07 | 0.82 | 0.75 | 0.33 | 1.39 | 0.73 | 3.44 | 0.95 | 1.31 |
| 4.85 | 1.32 | 0.99 | 0.79 | 0.77 | 0.48 | 1.42 | 0.81 | 3.13 | 1.01 | 1.14 |
| 4.95 | 1.23 | 1.02 | 0.79 | 0.81 | 0.48 | 1.51 | 0.90 | 2.49 | 1.10 | 1.11 |
| 5.05 | 1.39 | 0.93 | 0.80 | 0.83 | 0.45 | 1.49 | 0.96 | 2.30 | 1.08 | 1.03 |
| 5.15 | 1.15 | 0.89 | 0.74 | 0.89 | 0.45 | 1.37 | 1.00 | 2.09 | 1.11 | 1.00 |
| 5.25 | 1.12 | 0.76 | 0.75 | 0.90 | 0.50 | 1.26 | 1.03 | 1.76 | 1.19 | 0.95 |
| 5.35 | 1.14 | 0.85 | 0.80 | 0.94 | 0.54 | 1.10 | 1.02 | 1.54 | 1.17 | 0.90 |
| 5.45 | 1.06 | 0.72 | 0.67 | 1.01 | 0.50 | 1.13 | 1.04 | 1.54 | 1.12 | 0.81 |
| 5.55 | 1.06 | 0.77 | 0.74 | 0.99 | 0.56 | 0.91 | 1.06 | 1.54 | 1.10 | 0.73 |
| 5.65 | 0.96 | 0.76 | 0.81 | 1.04 | 0.45 | 0.98 | 1.02 | 1.35 | 1.06 | 0.72 |
| 5.75 | 0.94 | 0.70 | 0.83 | 1.14 | 0.52 | 0.85 | 1.08 | 1.39 | 1.07 | 0.69 |
| 5.85 | 0.90 | 0.81 | 0.79 | 1.05 | 0.78 | 0.82 | 1.09 | 1.19 | 1.06 | 0.67 |
| 5.95 | 0.93 | 0.77 | 0.80 | 1.11 | 0.76 | 0.82 | 1.16 | 1.01 | 1.07 | 0.68 |

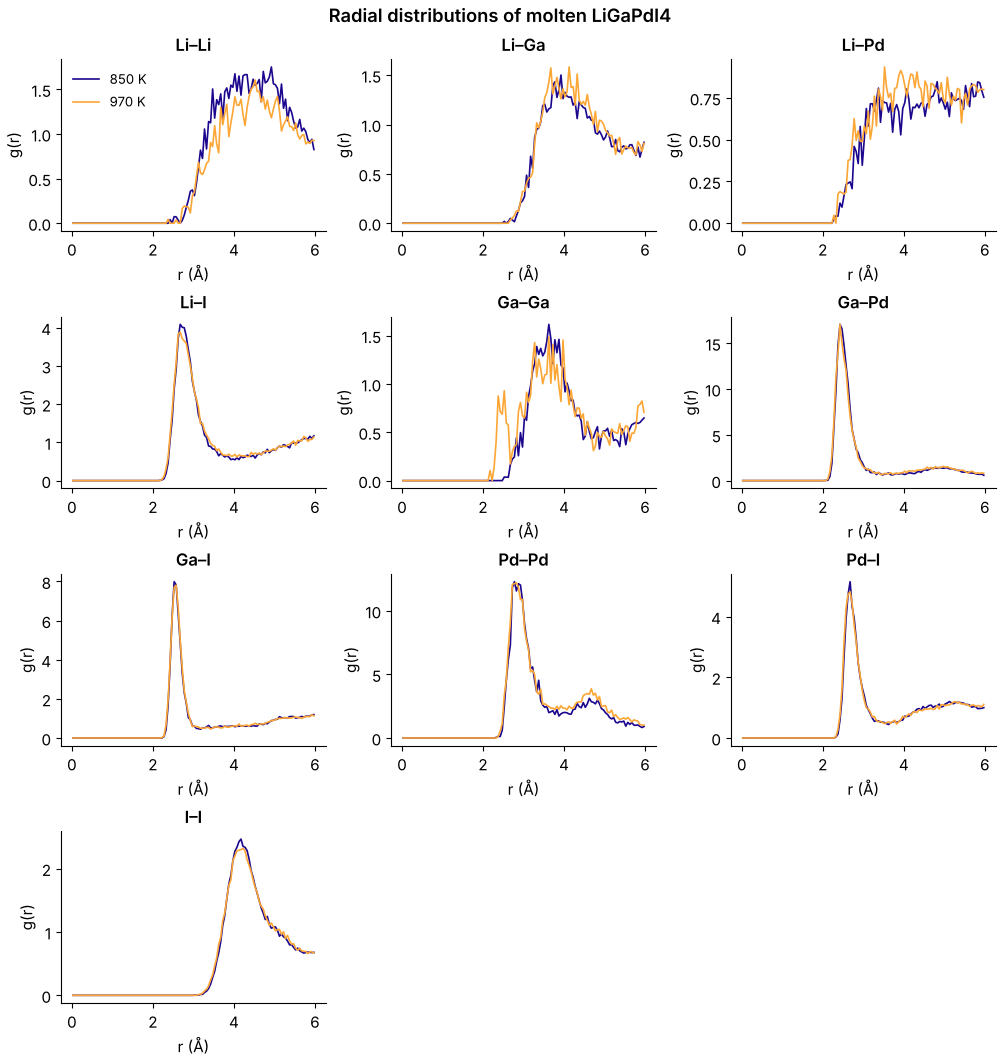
The radial distribution of each pair of elements in molten LiGaPdI4, at 850 and 970 K.

The number of neighbours is the integral of 4πr²ρ g(r) out to the minimum after the first peak, on the finer steps. A peak under 0.8 doesn't count, and a pair is left out unless g(r), smoothed, then falls to under 1 and under 0.6 of the peak within the range gathered.

| T (K) | Pair | Peak (Å) | Height | Minimum (Å) | Of the second round the first | Of the first round the second |
| --- | --- | --- | --- | --- | --- | --- |
| 850 | Li–Ga | 3.93 | 1.5 | 5.85 | 2.34 | 2.34 |
| 970 | Li–Ga | 3.68 | 1.6 | 5.75 | 2.25 | 2.25 |
| 850 | Li–I | 2.68 | 4.1 | 4.05 | 4.43 | 1.11 |
| 970 | Li–I | 2.68 | 3.9 | 4.30 | 4.83 | 1.21 |
| 850 | Ga–Ga | 3.62 | 1.6 | 5.35 | 1.40 | 1.40 |
| 970 | Ga–Ga | 3.28 | 1.4 | 4.80 | 1.08 | 1.08 |
| 850 | Ga–Pd | 2.43 | 17.1 | 3.75 | 2.11 | 2.11 |
| 970 | Ga–Pd | 2.43 | 17.0 | 3.50 | 1.87 | 1.87 |
| 850 | Ga–I | 2.53 | 8.0 | 3.20 | 2.97 | 0.74 |
| 970 | Ga–I | 2.58 | 7.8 | 3.45 | 3.16 | 0.79 |
| 850 | Pd–I | 2.68 | 5.1 | 3.65 | 3.06 | 0.77 |
| 970 | Pd–I | 2.68 | 4.8 | 3.60 | 2.93 | 0.73 |
| 850 | I–I | 4.17 | 2.5 | 5.80 | 10.72 | 10.72 |

## Diffusion

The mean squared displacement of Li, in Å²:

| Time (ps) | 850 K | 970 K |
| --- | --- | --- |
| 0.1 | 1.14 | 1.38 |
| 0.2 | 2.07 | 2.60 |
| 0.3 | 2.85 | 3.59 |
| 0.4 | 3.57 | 4.52 |
| 0.7 | 5.56 | 7.19 |
| 1.2 | 8.54 | 11.34 |
| 1.9 | 12.36 | 16.51 |
| 3.1 | 18.46 | 24.84 |
| 5.0 | 26.83 | 37.75 |
| 7.5 | 36.33 | 53.92 |
| 10.0 | 45.26 | 68.34 |
| 12.5 | 54.86 | 84.85 |
| 15.0 | 63.10 | 99.69 |
| 17.5 | 74.95 | 116.51 |
| 20.0 | 85.11 | 132.26 |

The mean squared displacement of Ga, in Å²:

| Time (ps) | 850 K | 970 K |
| --- | --- | --- |
| 0.1 | 0.14 | 0.16 |
| 0.2 | 0.30 | 0.35 |
| 0.3 | 0.44 | 0.53 |
| 0.4 | 0.57 | 0.68 |
| 0.7 | 0.99 | 1.23 |
| 1.2 | 1.55 | 2.04 |
| 1.9 | 2.18 | 3.04 |
| 3.1 | 3.11 | 4.48 |
| 5.0 | 4.44 | 6.18 |
| 7.5 | 5.78 | 8.15 |
| 10.0 | 7.14 | 10.27 |
| 12.5 | 8.45 | 12.80 |
| 15.0 | 9.63 | 15.39 |
| 17.5 | 11.20 | 17.97 |
| 20.0 | 12.65 | 20.47 |

The mean squared displacement of Pd, in Å²:

| Time (ps) | 850 K | 970 K |
| --- | --- | --- |
| 0.1 | 0.13 | 0.15 |
| 0.2 | 0.29 | 0.35 |
| 0.3 | 0.45 | 0.55 |
| 0.4 | 0.57 | 0.73 |
| 0.7 | 0.91 | 1.21 |
| 1.2 | 1.43 | 1.95 |
| 1.9 | 2.04 | 2.88 |
| 3.1 | 2.97 | 4.34 |
| 5.0 | 4.36 | 6.35 |
| 7.5 | 5.97 | 8.87 |
| 10.0 | 7.35 | 11.14 |
| 12.5 | 8.94 | 13.46 |
| 15.0 | 10.49 | 15.57 |
| 17.5 | 11.80 | 17.62 |
| 20.0 | 13.53 | 19.25 |

The mean squared displacement of I, in Å²:

| Time (ps) | 850 K | 970 K |
| --- | --- | --- |
| 0.1 | 0.14 | 0.16 |
| 0.2 | 0.40 | 0.47 |
| 0.3 | 0.68 | 0.81 |
| 0.4 | 0.93 | 1.12 |
| 0.7 | 1.63 | 2.04 |
| 1.2 | 2.61 | 3.40 |
| 1.9 | 3.76 | 5.02 |
| 3.1 | 5.45 | 7.37 |
| 5.0 | 7.92 | 10.52 |
| 7.5 | 10.58 | 14.09 |
| 10.0 | 13.12 | 17.63 |
| 12.5 | 15.58 | 21.25 |
| 15.0 | 17.78 | 24.93 |
| 17.5 | 19.98 | 28.68 |
| 20.0 | 22.10 | 31.90 |

D is a sixth of the slope between a tenth and four tenths of the run, with an error from resampling the atoms. The table has it in 10⁻⁵ cm²/s, which is a tenth of an Å²/ps.

| Element | 850 K | 970 K |
| --- | --- | --- |
| Li | 6.43 ± 0.79 | 10.48 ± 1.00 |
| Ga | 0.90 ± 0.12 | 1.61 ± 0.15 |
| Pd | 1.01 ± 0.17 | 1.44 ± 0.12 |
| I | 1.57 ± 0.10 | 2.40 ± 0.14 |

## Ionic conductivity

If the ions moved independently with their nominal charges, σ would be Σ N q² D / (V kT), which is 16.02 S/cm when q is in e, D in Å²/ps, V in Å³ and kT in eV. At 850 K that is 16.02 × (32 × 1² × 0.6427 + 32 × 1² × 0.0904 + 32 × 2² × 0.1007 + 128 × 1² × 0.1571)/(9491 × 0.0732) = 1.30 S/cm. Ions that are bound in a complex move together and carry less. So the second value uses the growth of the squared total dipole, Σ q r, between 1 and 3 ps, in the place of 6 t Σ N q² D. Its error is from five blocks.

| T (K) | Independent (S/cm) | Dipole's growth over 6 t V (e²/Å ps) | Together (S/cm) |
| --- | --- | --- | --- |
| 850 | 1.30 ± 0.08 | 7.52e-3 ± 9.76e-4 | 1.65 ± 0.21 |
| 970 | 1.69 ± 0.08 | 1.20e-2 ± 3.38e-3 | 2.30 ± 0.65 |

## Viscosity

The viscosity is V/kT times the integral of a shear stress's correlation with itself. Five independent shear stresses were followed, each in two halves of the run, and the error is the standard error of those ten. The table has the integral in mPa s against its upper limit.

| Limit (ps) | 850 K | 970 K |
| --- | --- | --- |
| 0.2 | 0.77 ± 0.03 | 0.75 ± 0.04 |
| 0.4 | 0.78 ± 0.05 | 0.76 ± 0.05 |
| 0.6 | 0.96 ± 0.07 | 0.90 ± 0.08 |
| 0.8 | 1.02 ± 0.09 | 0.93 ± 0.09 |
| 1.0 | 1.11 ± 0.09 | 0.97 ± 0.12 |
| 1.2 | 1.18 ± 0.12 | 1.03 ± 0.13 |
| 1.4 | 1.22 ± 0.16 | 1.10 ± 0.14 |
| 1.6 | 1.25 ± 0.18 | 1.12 ± 0.13 |
| 1.8 | 1.25 ± 0.21 | 1.10 ± 0.14 |
| 2.0 | 1.28 ± 0.23 | 1.16 ± 0.12 |
| 2.2 | 1.29 ± 0.23 | 1.17 ± 0.12 |
| 2.4 | 1.25 ± 0.24 | 1.21 ± 0.13 |
| 2.6 | 1.24 ± 0.27 | 1.17 ± 0.13 |
| 2.8 | 1.28 ± 0.29 | 1.10 ± 0.13 |
| 3.0 | 1.35 ± 0.30 | 1.04 ± 0.16 |
| 3.2 | 1.39 ± 0.29 | 1.07 ± 0.16 |
| 3.4 | 1.39 ± 0.29 | 1.10 ± 0.18 |
| 3.6 | 1.36 ± 0.30 | 1.11 ± 0.17 |
| 3.8 | 1.28 ± 0.29 | 1.08 ± 0.19 |
| 4.0 | 1.28 ± 0.28 | 1.08 ± 0.21 |

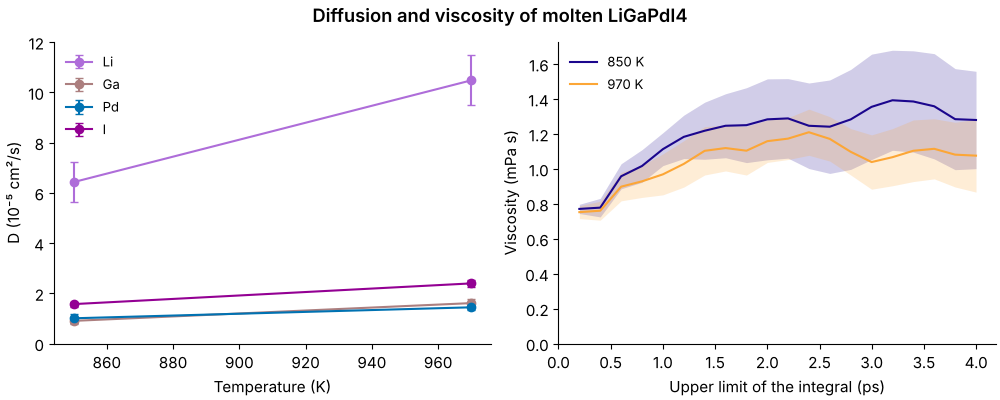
Each element's diffusion coefficient in molten LiGaPdI4 against temperature (left), and the Green–Kubo integral of its shear stress with its standard error (right). Its noise grows with the limit, so a viscosity is read from the first stretch that rises by under 15%, if there is one, and leaves out any later drift.

Noise grows with the limit, so the value taken is the mean over the first stretch, from 0.6, 1, 1.4 or 2 ps to twice that, in which the integral rises by under 15%. Half that stretch's change is added to its error in quadrature. Failing such a stretch the last is used, and gives only a lower limit if the rise is larger than the error. At 850 K it is 1.26 ± 0.23 mPa s, from 1.4 to 2.8 ps. At 970 K it is 0.96 ± 0.12 mPa s, from 0.6 to 1.2 ps.
